# The vibrations of Se4Si3Cl4

The nominal charges in Se4Si3Cl4 are Se +4, Si -4 and Cl -1. These are the harmonic vibrations of its low states, in a learned interatomic potential.

## S1, at 0.0 meV/atom

Harmonic phonons, in a supercell of 44 atoms: the mean frequency is 6.89 THz and the highest 18.91 THz.
At Γ, in THz: 0.00 0.00 0.00 0.57 0.83 1.32 1.36 1.42 1.46 1.51 1.62 1.63 1.69 1.71 1.75 1.80 1.88 2.15 2.15 2.26 2.43 2.71 2.91 3.05 3.27 3.27 3.78 4.07 4.44 4.47 4.58 4.60 4.70 4.81 5.16 5.59 6.27 6.47 6.57 6.60 6.65 6.66 6.68 6.78 7.26 7.40 10.89 11.27 11.63 11.79 12.09 12.71 12.72 13.30 13.55 13.63 14.35 14.52 14.97 15.13 18.17 18.19 18.21 18.32 18.57 18.91
At the few wave vectors tested for instability, no mode lies below 0.3i THz.
On the mesh, 0.1% of the modes came out below 0.3i THz. Imaginary modes count as real in what follows.
The zero-point energy is 42.8 meV/atom. The vibrational free energy is -17.9 meV/atom at 300 K and -325.9 at 900 K, with entropies of 4.16 and 7.26 k per atom.

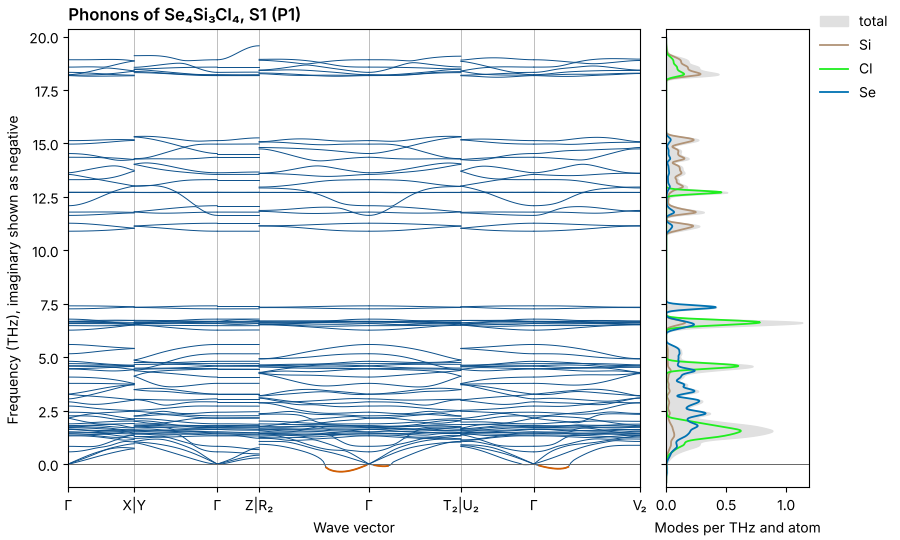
The phonon dispersion of S1, the lowest state, and its density of states by element, from finite displacements in a supercell of 352 atoms in the learned potential, with no splitting of longitudinal and transverse optical modes at Γ. A branch dips to 0.36i THz, but only where it is interpolated: at the wave vectors that the supercell holds, none is imaginary. The top tenth of the frequency range, which ends near 19.5 THz, is 66% Si and 34% Cl by kinetic energy, and the lowest 15% of the modes are 61% Cl and 28% Se.

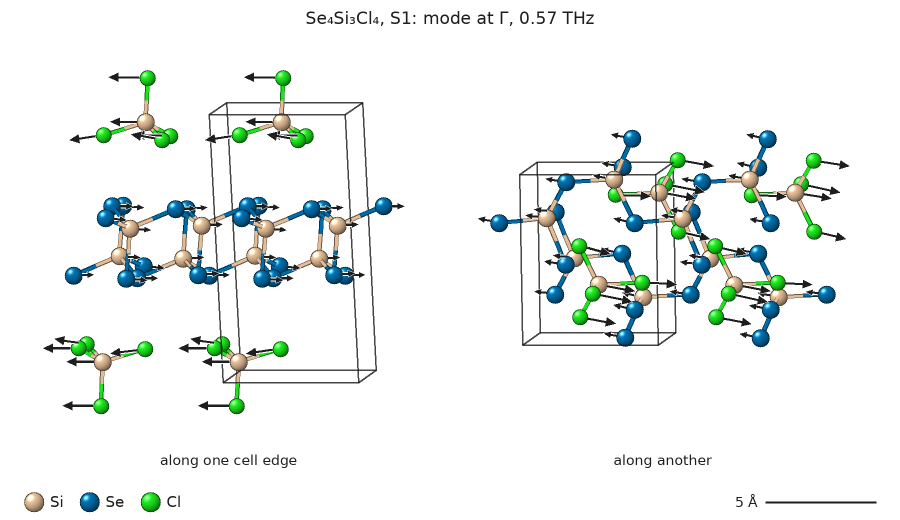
The lowest optical mode at Γ, in S1: 0.57 THz (19 cm⁻¹). By kinetic energy it is 58% Cl, 26% Se and 16% Si. The arrows give the atoms' displacements, much enlarged and seen along two edges of the cell. Those under 15% of the largest are left out.

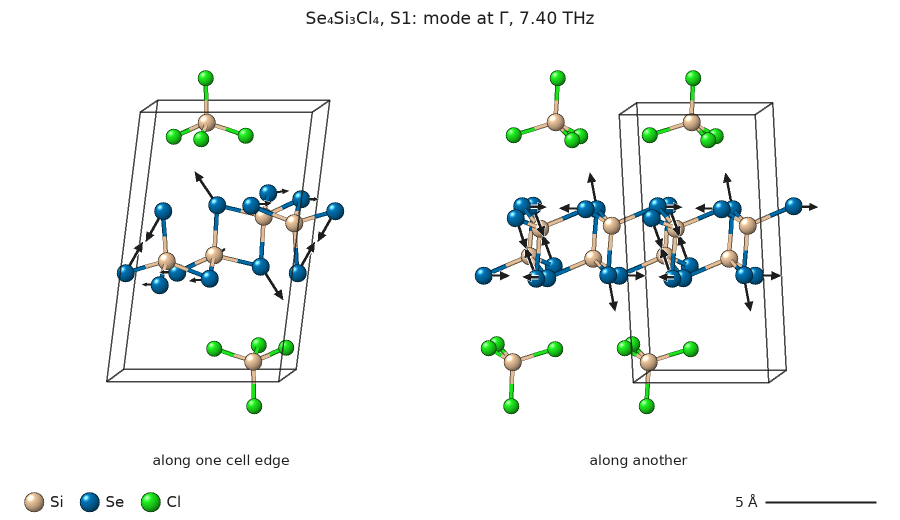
The mode at Γ in which Se carries most of the motion, in S1: 7.40 THz (247 cm⁻¹). By kinetic energy it is 99% Se. The arrows give the atoms' displacements, much enlarged and seen along two edges of the cell. Those under 15% of the largest are left out.

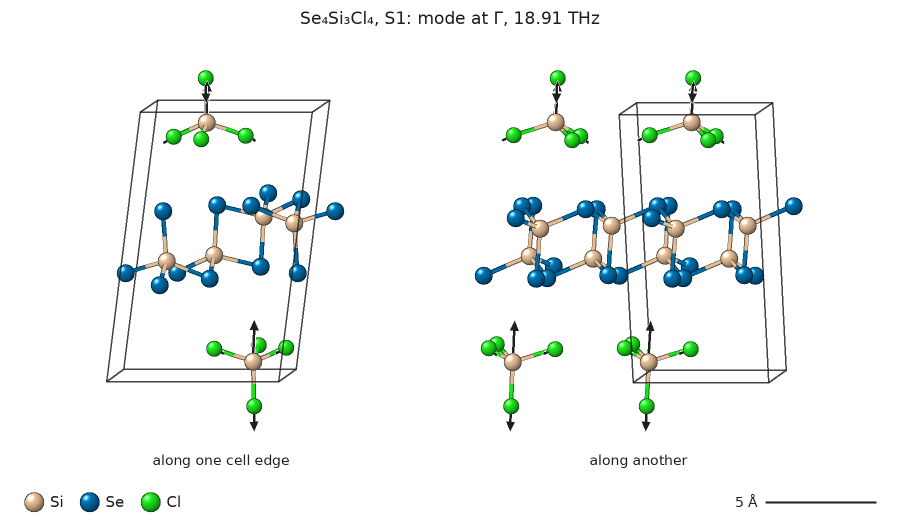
The highest mode at Γ, in S1: 18.91 THz (631 cm⁻¹). By kinetic energy it is 67% Si and 33% Cl. The arrows give the atoms' displacements, much enlarged and seen along two edges of the cell. Those under 15% of the largest are left out.

## S2, at +0.8 meV/atom

Harmonic phonons, in a supercell of 44 atoms: the mean frequency is 6.88 THz and the highest 18.92 THz.
At Γ, in THz: 0.00 0.00 0.00 0.48 0.79 1.27 1.32 1.33 1.44 1.45 1.57 1.60 1.65 1.66 1.74 1.83 1.86 2.15 2.16 2.25 2.44 2.72 2.91 3.05 3.26 3.27 3.78 4.06 4.44 4.45 4.58 4.61 4.67 4.80 5.15 5.59 6.27 6.47 6.57 6.59 6.64 6.66 6.66 6.78 7.27 7.40 10.89 11.27 11.64 11.79 12.09 12.71 12.74 13.30 13.56 13.63 14.35 14.52 14.96 15.12 18.17 18.21 18.23 18.35 18.57 18.92
This small supercell only interpolates most wave vectors, so imaginary modes in it are weak evidence of instability. They came out at q = (0, 0, 0.5), 0.35i THz; q = (0, 0.5, 0.5), 0.31i THz.
On the mesh, 0.2% of the modes came out below 0.3i THz. Imaginary modes count as real in what follows.
The zero-point energy is 42.7 meV/atom. The vibrational free energy is -18.1 meV/atom at 300 K and -326.5 at 900 K, with entropies of 4.17 and 7.27 k per atom.

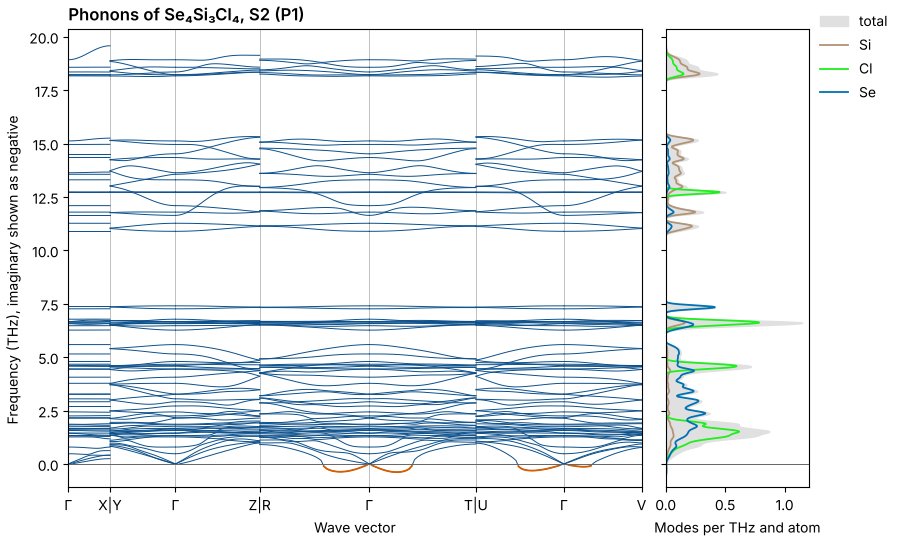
The phonon dispersion of S2, at +0.8 meV/atom, and its density of states by element, from finite displacements in a supercell of 352 atoms in the learned potential, with no splitting of longitudinal and transverse optical modes at Γ. A branch dips to 0.38i THz, but only where it is interpolated: at the wave vectors that the supercell holds, none is imaginary. The search's smaller supercell had given 0.35i THz at q = (0, 0, 0.5), which this one doesn't bear out. The top tenth of the frequency range, which ends near 19.5 THz, is 66% Si and 34% Cl by kinetic energy, and the lowest 15% of the modes are 63% Cl and 26% Se.

## S3, at +0.9 meV/atom

Harmonic phonons, in a supercell of 44 atoms: the mean frequency is 6.88 THz and the highest 18.91 THz.
At Γ, in THz: 0.00 0.00 0.00 0.29 0.86 1.28 1.30 1.34 1.41 1.48 1.60 1.62 1.65 1.71 1.76 1.85 1.88 2.16 2.16 2.27 2.43 2.72 2.90 3.05 3.27 3.28 3.79 4.07 4.44 4.46 4.58 4.59 4.69 4.80 5.16 5.59 6.26 6.47 6.56 6.60 6.65 6.66 6.68 6.78 7.26 7.40 10.88 11.26 11.63 11.79 12.10 12.71 12.73 13.28 13.55 13.64 14.35 14.53 14.97 15.12 18.17 18.21 18.23 18.35 18.58 18.91
This small supercell only interpolates most wave vectors, so imaginary modes in it are weak evidence of instability. They came out at q = (0, 0, 0.5), 0.38i THz; q = (0.5, 0, 0), 0.35i THz.
On the mesh, 0.4% of the modes came out below 0.3i THz. Imaginary modes count as real in what follows.
The zero-point energy is 42.7 meV/atom. The vibrational free energy is -18.2 meV/atom at 300 K and -327.0 at 900 K, with entropies of 4.17 and 7.27 k per atom.

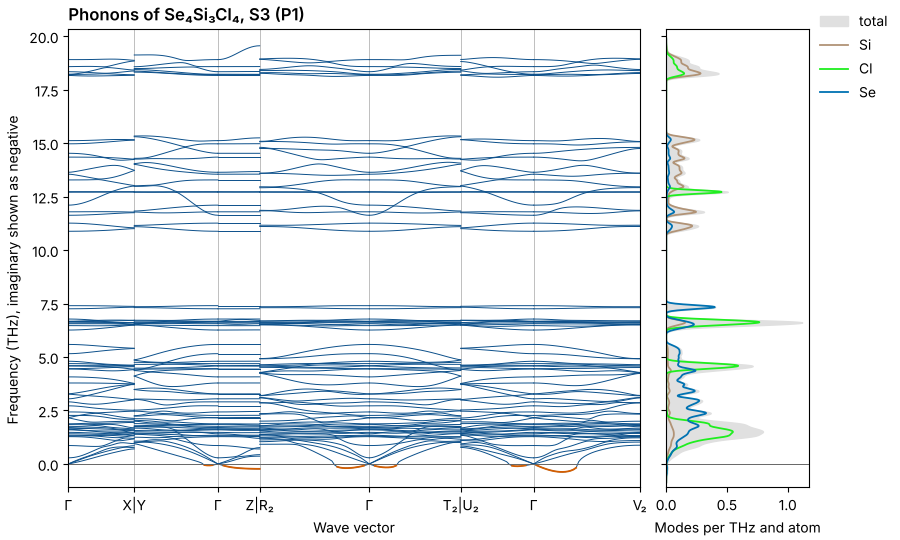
The phonon dispersion of S3, at +0.9 meV/atom, and its density of states by element, from finite displacements in a supercell of 352 atoms in the learned potential, with no splitting of longitudinal and transverse optical modes at Γ. The softest mode is 0.37i THz, too little to call it unstable. The top tenth of the frequency range, which ends near 19.5 THz, is 66% Si and 34% Cl by kinetic energy, and the lowest 15% of the modes are 63% Cl and 27% Se.
